# Isotope shifts of the vibrations: Al5Bi2Cl21, polymorph F1

The nominal charges in Al5Bi2Cl21 are Al +3, Bi +3 and Cl -1.

## Ordering F1-1 (P1)

It stands for 50% of the polymorph at 300 K. Its modes are its own, so what follows isn't averaged with other orderings.

The modes are from r²SCAN+rVV10, in our DFT code.

Changing an isotope changes the masses and leaves the force constants alone, so the shifts show which atoms each line belongs to. The dynamical matrix was built again from the force constants that were calculated for the vibrations at Γ, with each of the elements below in turn given another mass, and modes were paired by the overlap of their eigenvectors. A star marks a pair whose squared overlap is under 0.7, where the new mass mixes neighbouring modes and the shift means little. The masses are physical constants.

| Element | Usual mass (amu) | Substituted mass (amu) |
| --- | --- | --- |
| Cl | 35.450 | 36.966 |

| cm⁻¹ | Symmetry | Cl's share (%), and shift with ³⁷Cl (cm⁻¹) |
| --- | --- | --- |
| 26.4 | A | 41, -0.23 |
| 28.7 | A | 35, -0.22 |
| 32.8 | A | 32, -0.22 |
| 36.9 | A | 49, -0.38 |
| 39.8 | A | 50, -0.42 |
| 41.4 | A | 56, -0.48 |
| 45.0 | A | 47, -0.45 |
| 47.3 | A | 60, -0.60 |
| 48.1 | A | 74, -0.74 |
| 51.1 | A | 52, -0.56 |
| 51.7 | A | 44, -0.47 |
| 59.9 | A | 72, -0.89 |
| 63.0 | A | 81, -1.06 |
| 65.7 | A | 75, -1.03 |
| 68.8 | A | 83, -1.21 |
| 70.6 | A | 77, -1.13 |
| 71.2 | A | 65, -0.99 |
| 73.4 | A | 62, -0.91 |
| 75.2 | A | 85, -1.32 |
| 78.7 | A | 64, -1.07 |
| 80.8 | A | 79, -1.32 |
| 83.2 | A | 65, -1.12 |
| 83.7 | A | 74, -1.30 |
| 86.9 | A | 72, -1.32 |
| 87.7 | A | 76, -1.35 |
| 93.3 | A | 79, -1.54 |
| 95.6 | A | 87, -1.74 |
| 97.3 | A | 85, -1.73 |
| 101.0 | A | 92, -1.93 |
| 102.2 | A | 94, -1.99 |
| 102.6 | A | 87, -1.85 |
| 104.1 | A | 87, -1.88 |
| 105.9 | A | 94, -2.08 |
| 106.2 | A | 87, -1.92 |
| 107.1 | A | 89, -1.98 |
| 108.2 | A | 90, -2.01 |
| 110.8 | A | 92, -2.12 |
| 113.1 | A | 89, -2.09 |
| 114.7 | A | 83, -1.98 |
| 118.0 | A | 80, -1.97 |
| 119.0 | A | 82, -2.03 |
| 120.1 | A | 91, -2.27 |
| 122.6 | A | 78, -2.08 |
| 123.0 | A | 87, -2.11 |
| 126.7 | A | 80, -2.11 |
| 128.0 | A | 83, -2.21 |
| 129.2 | A | 79, -2.11 |
| 131.1 | A | 84, -2.28 |
| 132.4 | A | 80, -2.21 |
| 133.5 | A | 89, -2.44 |
| 137.0 | A | 82, -2.37 |
| 138.1 | A | 80, -2.27 |
| 139.1 | A | 88, -2.50 |
| 143.5 | A | 92, -2.75 |
| 145.5 | A | 88, -2.64 |
| 146.6 | A | 90, -2.77 |
| 147.3 | A | 92, -2.79 |
| 150.6 | A | 93, -2.91 |
| 152.8 | A | 94, -2.97 |
| 154.1 | A | 90, -2.88 |
| 156.5 | A | 83, -2.71 |
| 159.5 | A | 89, -2.95 |
| 160.7 | A | 85, -2.87 |
| 163.1 | A | 94, -3.16 |
| 167.6 | A | 84, -2.93 |
| 169.8 | A | 89, -3.15 |
| 172.0 | A | 88, -3.14 |
| 175.4 | A | 87, -3.18 |
| 176.1 | A | 82, -3.03 |
| 177.7 | A | 85, -3.13 |
| 178.5 | A | 85, -3.16 |
| 180.3 | A | 87, -3.27 |
| 183.0 | A | 87, -3.32 |
| 185.0 | A | 85, -3.28 |
| 185.8 | A | 92, -3.56 |
| 189.1 | A | 90, -3.53 |
| 191.2 | A | 94, -3.72 |
| 191.9 | A | 89, -3.52 |
| 193.6 | A | 90, -3.60 |
| 195.1 | A | 91, -3.73 |
| 196.4 | A | 91, -3.69 |
| 198.6 | A | 90, -3.71 |
| 199.3 | A | 92, -3.84 |
| 201.5 | A | 88, -3.70 |
| 202.1 | A | 93, -3.85 |
| 203.3 | A | 89, -3.78 |
| 205.5 | A | 84, -3.61 |
| 206.3 | A | 89, -3.79 |
| 207.3 | A | 90, -3.88 |
| 208.5 | A | 88, -3.81 |
| 210.5 | A | 91, -3.95 |
| 212.6 | A | 86, -3.79 |
| 215.0 | A | 86, -3.86 |
| 216.8 | A | 89, -4.00 |
| 220.3 | A | 87, -4.00 |
| 222.5 | A | 82, -3.81 |
| 223.7 | A | 84, -3.87 |
| 226.2 | A | 88, -4.15 |
| 228.1 | A | 85, -4.02 |
| 230.4 | A | 89, -4.25 |
| 232.0 | A | 88, -4.26 |
| 234.4 | A | 95, -4.60 |
| 236.6 | A | 92, -4.52 |
| 238.6 | A | 97, -4.78 |
| 242.0 | A | 92, -4.67 |
| 242.3 | A | 93, -4.63 |
| 243.2 | A | 90, -4.53 |
| 244.7 | A | 94, -4.75 |
| 246.2 | A | 89, -4.57 |
| 247.5 | A | 94, -4.82 |
| 249.6 | A | 94, -4.85 |
| 251.4 | A | 95, -4.93 |
| 252.8 | A | 96, -5.02 |
| 254.7 | A | 94, -4.98 |
| 256.8 | A | 96, -5.09 |
| 258.4 | A | 95, -5.10 |
| 259.5 | A | 93, -4.98 |
| 263.1 | A | 93, -5.05 |
| 267.1 | A | 90, -5.01 |
| 268.9 | A | 91, -5.07 |
| 270.4 | A | 98, -5.49 |
| 272.7 | A | 98, -5.55 |
| 276.2 | A | 97, -5.58 |
| 276.3 | A | 97, -5.58 |
| 278.6 | A | 89, -5.16 |
| 293.0 | A | 90, -5.61 |
| 293.2 | A | 94, -5.74 |
| 294.1 | A | 66, -4.06* |
| 295.7 | A | 94, -5.99* |
| 296.4 | A | 93, -5.67 |
| 298.3 | A | 92, -5.77 |
| 298.8 | A | 89, -5.59* |
| 299.3 | A | 93, -5.54* |
| 301.1 | A | 95, -5.83 |
| 302.8 | A | 98, -6.17 |
| 304.8 | A | 96, -6.08 |
| 311.9 | A | 55, -3.49 |
| 314.0 | A | 49, -3.12 |
| 317.1 | A | 52, -3.27 |
| 321.4 | A | 45, -2.92 |
| 324.0 | A | 42, -2.76 |
| 329.3 | A | 46, -3.09 |
| 330.4 | A | 41, -2.77 |
| 333.9 | A | 44, -2.97 |
| 338.9 | A | 34, -2.38 |
| 341.7 | A | 38, -2.64 |
| 344.1 | A | 37, -2.61 |
| 349.2 | A | 37, -2.64 |
| 354.8 | A | 32, -2.32 |
| 358.1 | A | 29, -2.09 |
| 369.7 | A | 33, -2.46 |
| 373.2 | A | 31, -2.32 |
| 385.2 | A | 27, -2.15 |
| 388.6 | A | 26, -2.09 |
| 391.5 | A | 26, -2.08 |
| 394.0 | A | 26, -2.06 |
| 396.1 | A | 27, -2.15 |
| 397.8 | A | 26, -2.07 |
| 399.9 | A | 24, -1.99 |
| 406.6 | A | 25, -2.04 |
| 407.4 | A | 24, -1.99 |
| 411.3 | A | 24, -2.00 |
| 422.6 | A | 22, -1.87 |
| 425.1 | A | 23, -1.99 |
| 430.8 | A | 22, -1.94 |

For a small change of mass, or a mode that the element dominates, and unless the mode mixes with a near one of its own symmetry, a shift is close to ω[√(1 − s(1 − m/m′)) − 1], where m and m′ are the two masses and s is the element's share of the kinetic energy. That is exact for a diatomic molecule, and for any mode to first order in the change of mass. For the mode at 303 cm⁻¹ (A) with ³⁷Cl that is 302.8 × [√(1 − 0.983 × 0.0410) − 1] = -6.16 cm⁻¹, against -6.17 from the whole matrix. The shifts are harmonic, and leave out the change of volume and the disorder of a mixture of isotopes.

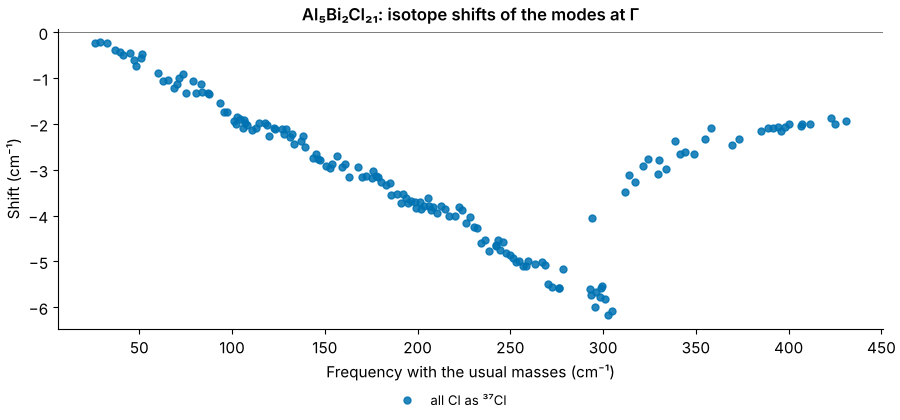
How far each real mode at Γ of ordering F1-1 (P1) moves when all atoms of one element are given another isotope's mass.

## Ordering F1-3 (P1)

It stands for 39% of the polymorph at 300 K. Its modes are its own, so what follows isn't averaged with other orderings.

The modes are from r²SCAN+rVV10, in our DFT code.

Changing an isotope changes the masses and leaves the force constants alone, so the shifts show which atoms each line belongs to. The dynamical matrix was built again from the force constants that were calculated for the vibrations at Γ, with each of the elements below in turn given another mass, and modes were paired by the overlap of their eigenvectors. A star marks a pair whose squared overlap is under 0.7, where the new mass mixes neighbouring modes and the shift means little. The masses are physical constants.

| Element | Usual mass (amu) | Substituted mass (amu) |
| --- | --- | --- |
| Cl | 35.450 | 36.966 |

| cm⁻¹ | Symmetry | Cl's share (%), and shift with ³⁷Cl (cm⁻¹) |
| --- | --- | --- |
| 25.3 | A | 42, -0.23 |
| 30.8 | A | 35, -0.23 |
| 32.6 | A | 36, -0.25 |
| 35.0 | A | 39, -0.29 |
| 38.9 | A | 51, -0.41 |
| 39.5 | A | 53, -0.43 |
| 43.8 | A | 52, -0.48 |
| 44.5 | A | 63, -0.59 |
| 49.2 | A | 64, -0.66 |
| 52.3 | A | 38, -0.43 |
| 53.4 | A | 65, -0.72 |
| 61.4 | A | 76, -0.98 |
| 63.5 | A | 79, -1.05 |
| 66.0 | A | 76, -1.05 |
| 66.4 | A | 84, -1.15 |
| 68.2 | A | 77, -1.10 |
| 70.5 | A | 82, -1.21 |
| 72.9 | A | 65, -0.99 |
| 76.7 | A | 72, -1.13 |
| 78.7 | A | 68, -1.13 |
| 81.1 | A | 73, -1.20 |
| 83.0 | A | 78, -1.36 |
| 84.1 | A | 61, -1.06 |
| 87.4 | A | 78, -1.43 |
| 89.0 | A | 69, -1.28 |
| 91.4 | A | 76, -1.42 |
| 94.3 | A | 87, -1.71 |
| 95.9 | A | 92, -1.82 |
| 97.3 | A | 91, -1.83 |
| 100.5 | A | 84, -1.76 |
| 101.0 | A | 91, -1.90 |
| 103.2 | A | 94, -2.00 |
| 105.5 | A | 92, -2.03 |
| 106.2 | A | 89, -1.95 |
| 106.9 | A | 85, -1.88 |
| 108.7 | A | 85, -1.92 |
| 110.3 | A | 86, -1.98 |
| 114.0 | A | 86, -2.04 |
| 115.0 | A | 83, -1.98 |
| 116.0 | A | 88, -2.13 |
| 119.0 | A | 85, -2.10 |
| 122.1 | A | 81, -2.05 |
| 123.2 | A | 80, -2.05 |
| 124.8 | A | 82, -2.13 |
| 127.3 | A | 86, -2.27 |
| 128.2 | A | 90, -2.40 |
| 129.8 | A | 81, -2.18 |
| 130.9 | A | 82, -2.23 |
| 133.1 | A | 79, -2.18 |
| 134.6 | A | 91, -2.53 |
| 135.1 | A | 83, -2.31 |
| 138.7 | A | 89, -2.56 |
| 140.6 | A | 72, -2.11 |
| 142.9 | A | 89, -2.63 |
| 144.0 | A | 93, -2.76 |
| 145.0 | A | 91, -2.73 |
| 147.7 | A | 95, -2.91 |
| 150.8 | A | 92, -2.89 |
| 152.3 | A | 87, -2.76 |
| 153.8 | A | 89, -2.85 |
| 156.8 | A | 87, -2.83 |
| 157.9 | A | 88, -2.89 |
| 159.6 | A | 82, -2.75 |
| 164.3 | A | 94, -3.21 |
| 166.0 | A | 90, -3.12 |
| 170.0 | A | 86, -3.04 |
| 171.7 | A | 86, -3.07 |
| 175.7 | A | 86, -3.16 |
| 177.4 | A | 87, -3.22 |
| 178.4 | A | 84, -3.11 |
| 179.9 | A | 87, -3.24 |
| 181.4 | A | 89, -3.36 |
| 183.5 | A | 87, -3.33 |
| 184.6 | A | 88, -3.38 |
| 186.8 | A | 85, -3.29 |
| 190.0 | A | 88, -3.47 |
| 191.3 | A | 89, -3.56 |
| 192.4 | A | 91, -3.67 |
| 192.9 | A | 93, -3.68 |
| 194.6 | A | 93, -3.75 |
| 195.9 | A | 92, -3.74 |
| 196.8 | A | 93, -3.81 |
| 198.2 | A | 90, -3.69 |
| 200.6 | A | 90, -3.78 |
| 201.0 | A | 90, -3.76 |
| 202.4 | A | 91, -3.82 |
| 204.4 | A | 89, -3.77 |
| 206.2 | A | 87, -3.73 |
| 207.8 | A | 87, -3.77 |
| 210.4 | A | 89, -3.89 |
| 211.0 | A | 91, -3.99 |
| 213.4 | A | 90, -3.99 |
| 215.5 | A | 86, -3.88 |
| 216.9 | A | 82, -3.73 |
| 218.5 | A | 87, -3.93 |
| 220.3 | A | 82, -3.80 |
| 222.9 | A | 85, -3.92 |
| 224.3 | A | 82, -3.84 |
| 228.4 | A | 88, -4.15 |
| 232.0 | A | 90, -4.33 |
| 233.2 | A | 88, -4.31 |
| 233.9 | A | 93, -4.49 |
| 236.7 | A | 95, -4.67 |
| 239.1 | A | 95, -4.70 |
| 239.9 | A | 91, -4.53 |
| 243.1 | A | 95, -4.77 |
| 243.8 | A | 90, -4.55 |
| 244.1 | A | 95, -4.79 |
| 245.8 | A | 91, -4.63 |
| 248.5 | A | 93, -4.78 |
| 249.7 | A | 91, -4.73 |
| 252.0 | A | 94, -4.91 |
| 253.8 | A | 96, -5.03 |
| 254.6 | A | 94, -4.96 |
| 257.4 | A | 95, -5.09 |
| 260.8 | A | 95, -5.13 |
| 261.3 | A | 87, -4.73 |
| 261.9 | A | 94, -5.12 |
| 265.3 | A | 93, -5.11 |
| 269.5 | A | 93, -5.22 |
| 271.0 | A | 97, -5.42 |
| 272.9 | A | 93, -5.27 |
| 275.4 | A | 98, -5.57 |
| 276.4 | A | 98, -5.62 |
| 277.3 | A | 93, -5.29 |
| 289.7 | A | 61, -3.84 |
| 291.8 | A | 92, -5.45 |
| 293.3 | A | 94, -5.72 |
| 295.5 | A | 96, -5.87 |
| 296.4 | A | 92, -5.62 |
| 297.1 | A | 92, -5.67 |
| 298.4 | A | 91, -5.71 |
| 299.3 | A | 93, -5.79 |
| 302.4 | A | 97, -6.08 |
| 302.9 | A | 99, -6.19 |
| 305.0 | A | 98, -6.19 |
| 311.1 | A | 52, -3.32 |
| 312.8 | A | 53, -3.36 |
| 314.5 | A | 49, -3.09 |
| 319.0 | A | 50, -3.21 |
| 326.7 | A | 39, -2.58 |
| 329.1 | A | 45, -2.98 |
| 330.9 | A | 44, -2.94 |
| 335.0 | A | 44, -2.98 |
| 337.8 | A | 38, -2.63 |
| 341.1 | A | 32, -2.22 |
| 343.8 | A | 37, -2.61 |
| 348.4 | A | 36, -2.58 |
| 357.5 | A | 31, -2.22 |
| 361.8 | A | 33, -2.45 |
| 372.4 | A | 29, -2.22 |
| 373.5 | A | 29, -2.21 |
| 380.7 | A | 30, -2.31 |
| 384.7 | A | 29, -2.23 |
| 391.9 | A | 26, -2.11 |
| 394.1 | A | 26, -2.12 |
| 395.3 | A | 26, -2.10 |
| 397.6 | A | 25, -2.01 |
| 401.9 | A | 25, -2.03 |
| 406.0 | A | 24, -1.96 |
| 407.4 | A | 24, -2.01 |
| 411.9 | A | 24, -1.98 |
| 421.7 | A | 22, -1.93 |
| 426.9 | A | 22, -1.89 |
| 431.3 | A | 23, -2.03 |

For a small change of mass, or a mode that the element dominates, and unless the mode mixes with a near one of its own symmetry, a shift is close to ω[√(1 − s(1 − m/m′)) − 1], where m and m′ are the two masses and s is the element's share of the kinetic energy. That is exact for a diatomic molecule, and for any mode to first order in the change of mass. For the mode at 305 cm⁻¹ (A) with ³⁷Cl that is 305.0 × [√(1 − 0.976 × 0.0410) − 1] = -6.17 cm⁻¹, against -6.19 from the whole matrix. The shifts are harmonic, and leave out the change of volume and the disorder of a mixture of isotopes.

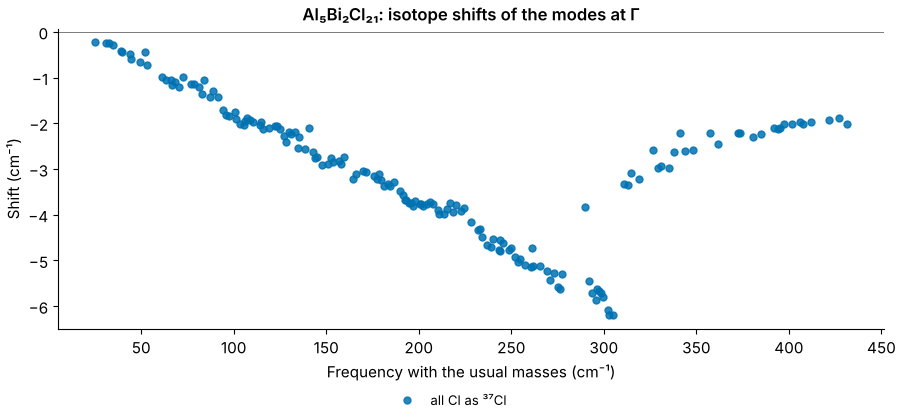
How far each real mode at Γ of ordering F1-3 (P1) moves when all atoms of one element are given another isotope's mass.

## Ordering F1-28 (P1)

It stands for 11% of the polymorph at 300 K. Its modes are its own, so what follows isn't averaged with other orderings.

The modes are from r²SCAN+rVV10, in our DFT code.

Changing an isotope changes the masses and leaves the force constants alone, so the shifts show which atoms each line belongs to. The dynamical matrix was built again from the force constants that were calculated for the vibrations at Γ, with each of the elements below in turn given another mass, and modes were paired by the overlap of their eigenvectors. A star marks a pair whose squared overlap is under 0.7, where the new mass mixes neighbouring modes and the shift means little. The masses are physical constants.

| Element | Usual mass (amu) | Substituted mass (amu) |
| --- | --- | --- |
| Cl | 35.450 | 36.966 |

| cm⁻¹ | Symmetry | Cl's share (%), and shift with ³⁷Cl (cm⁻¹) |
| --- | --- | --- |
| 25.5 | A | 34, -0.18 |
| 27.0 | A | 36, -0.21 |
| 32.4 | A | 34, -0.24 |
| 35.2 | A | 46, -0.34 |
| 39.1 | A | 56, -0.46 |
| 41.3 | A | 46, -0.40 |
| 43.0 | A | 56, -0.51 |
| 46.2 | A | 52, -0.51 |
| 48.6 | A | 50, -0.51 |
| 52.9 | A | 64, -0.71 |
| 55.3 | A | 75, -0.86 |
| 59.5 | A | 82, -1.02 |
| 62.1 | A | 77, -1.00 |
| 63.2 | A | 74, -0.98 |
| 68.3 | A | 72, -1.03 |
| 68.8 | A | 56, -0.83 |
| 71.6 | A | 68, -1.00 |
| 73.5 | A | 63, -0.96 |
| 76.2 | A | 86, -1.37 |
| 77.1 | A | 86, -1.38 |
| 78.3 | A | 52, -0.85 |
| 80.6 | A | 85, -1.41 |
| 85.0 | A | 77, -1.37 |
| 87.0 | A | 81, -1.44 |
| 89.8 | A | 80, -1.48 |
| 92.8 | A | 84, -1.62 |
| 96.5 | A | 81, -1.62 |
| 97.3 | A | 92, -1.86 |
| 99.9 | A | 89, -1.84 |
| 100.8 | A | 90, -1.89 |
| 102.1 | A | 88, -1.86 |
| 103.4 | A | 86, -1.85 |
| 104.4 | A | 84, -1.83 |
| 106.5 | A | 91, -2.02 |
| 108.7 | A | 94, -2.12 |
| 110.7 | A | 84, -1.93 |
| 111.7 | A | 86, -1.99 |
| 112.9 | A | 88, -2.05 |
| 115.1 | A | 89, -2.12 |
| 116.2 | A | 84, -2.02 |
| 117.9 | A | 79, -1.93 |
| 119.4 | A | 80, -1.98 |
| 120.3 | A | 84, -2.10 |
| 123.3 | A | 86, -2.20 |
| 125.0 | A | 77, -2.00 |
| 126.6 | A | 87, -2.29 |
| 127.7 | A | 86, -2.26 |
| 130.5 | A | 80, -2.20 |
| 131.3 | A | 84, -2.28 |
| 133.8 | A | 83, -2.29 |
| 136.2 | A | 91, -2.58 |
| 138.1 | A | 83, -2.34* |
| 138.4 | A | 91, -2.65* |
| 142.5 | A | 95, -2.80 |
| 144.7 | A | 83, -2.52 |
| 146.3 | A | 89, -2.72 |
| 147.2 | A | 88, -2.74 |
| 147.8 | A | 87, -2.63 |
| 150.0 | A | 91, -2.83 |
| 153.9 | A | 83, -2.66 |
| 156.5 | A | 90, -2.91 |
| 158.6 | A | 89, -2.93 |
| 161.7 | A | 93, -3.12 |
| 164.7 | A | 86, -2.94 |
| 167.0 | A | 89, -3.10 |
| 170.7 | A | 84, -2.98 |
| 171.6 | A | 86, -3.07 |
| 173.5 | A | 90, -3.25 |
| 174.8 | A | 86, -3.14 |
| 177.4 | A | 87, -3.23 |
| 178.5 | A | 85, -3.15 |
| 180.0 | A | 87, -3.26 |
| 181.7 | A | 88, -3.34 |
| 183.9 | A | 85, -3.26 |
| 185.8 | A | 88, -3.40 |
| 186.8 | A | 90, -3.47 |
| 189.5 | A | 96, -3.76 |
| 190.6 | A | 93, -3.68 |
| 191.3 | A | 84, -3.33 |
| 194.2 | A | 91, -3.65 |
| 195.4 | A | 94, -3.83 |
| 196.6 | A | 94, -3.83 |
| 197.0 | A | 93, -3.78 |
| 198.6 | A | 90, -3.70 |
| 202.8 | A | 86, -3.63 |
| 203.1 | A | 89, -3.77 |
| 204.1 | A | 86, -3.64 |
| 205.7 | A | 85, -3.66 |
| 209.0 | A | 85, -3.71 |
| 210.5 | A | 90, -3.93 |
| 212.9 | A | 89, -3.94 |
| 215.2 | A | 85, -3.83 |
| 217.7 | A | 86, -3.88 |
| 219.5 | A | 82, -3.73 |
| 220.0 | A | 85, -3.89 |
| 221.3 | A | 87, -4.01 |
| 224.6 | A | 89, -4.14 |
| 225.6 | A | 91, -4.24 |
| 226.3 | A | 88, -4.14 |
| 229.3 | A | 83, -3.99 |
| 231.3 | A | 89, -4.28 |
| 234.4 | A | 91, -4.44 |
| 236.9 | A | 92, -4.54 |
| 237.3 | A | 92, -4.51 |
| 240.5 | A | 91, -4.56 |
| 241.6 | A | 91, -4.57 |
| 243.5 | A | 96, -4.85 |
| 245.0 | A | 95, -4.81 |
| 247.3 | A | 91, -4.71 |
| 247.9 | A | 92, -4.72 |
| 250.2 | A | 94, -4.90 |
| 250.5 | A | 92, -4.76 |
| 253.1 | A | 94, -4.92 |
| 254.5 | A | 97, -5.10 |
| 256.5 | A | 95, -5.06 |
| 259.6 | A | 94, -5.08 |
| 261.1 | A | 94, -5.11 |
| 263.5 | A | 90, -4.93 |
| 265.8 | A | 88, -4.88 |
| 270.4 | A | 88, -5.00 |
| 271.1 | A | 99, -5.51 |
| 272.9 | A | 97, -5.49 |
| 275.9 | A | 93, -5.36 |
| 276.6 | A | 98, -5.62 |
| 278.5 | A | 94, -5.42 |
| 292.0 | A | 90, -5.53 |
| 292.3 | A | 92, -5.59 |
| 295.0 | A | 69, -4.67 |
| 295.1 | A | 90, -5.60 |
| 296.3 | A | 92, -5.67 |
| 297.6 | A | 92, -5.70 |
| 298.6 | A | 79, -5.40* |
| 299.5 | A | 88, -4.55* |
| 299.9 | A | 93, -6.04 |
| 302.7 | A | 83, -5.31 |
| 304.5 | A | 81, -5.61 |
| 305.8 | A | 76, -3.98 |
| 308.9 | A | 68, -4.08 |
| 309.6 | A | 54, -3.32 |
| 313.4 | A | 52, -3.25 |
| 318.9 | A | 51, -3.29 |
| 326.8 | A | 46, -3.04 |
| 332.9 | A | 41, -2.74 |
| 336.2 | A | 45, -3.06 |
| 339.3 | A | 39, -2.70 |
| 345.0 | A | 36, -2.51 |
| 346.5 | A | 31, -2.19 |
| 351.4 | A | 36, -2.57 |
| 358.2 | A | 30, -2.19 |
| 361.3 | A | 31, -2.32 |
| 364.3 | A | 31, -2.30 |
| 373.8 | A | 30, -2.31 |
| 377.7 | A | 31, -2.38 |
| 381.6 | A | 28, -2.14 |
| 388.4 | A | 28, -2.21 |
| 391.9 | A | 27, -2.13 |
| 397.0 | A | 25, -2.03 |
| 399.5 | A | 26, -2.13 |
| 402.1 | A | 24, -1.99 |
| 404.1 | A | 25, -2.04 |
| 406.1 | A | 24, -1.95 |
| 416.6 | A | 23, -1.92 |
| 419.8 | A | 23, -1.96 |
| 424.3 | A | 23, -1.95 |
| 429.5 | A | 23, -2.02 |

For a small change of mass, or a mode that the element dominates, and unless the mode mixes with a near one of its own symmetry, a shift is close to ω[√(1 − s(1 − m/m′)) − 1], where m and m′ are the two masses and s is the element's share of the kinetic energy. That is exact for a diatomic molecule, and for any mode to first order in the change of mass. For the mode at 300 cm⁻¹ (A) with ³⁷Cl that is 299.9 × [√(1 − 0.925 × 0.0410) − 1] = -5.75 cm⁻¹, against -6.04 from the whole matrix. The shifts are harmonic, and leave out the change of volume and the disorder of a mixture of isotopes.

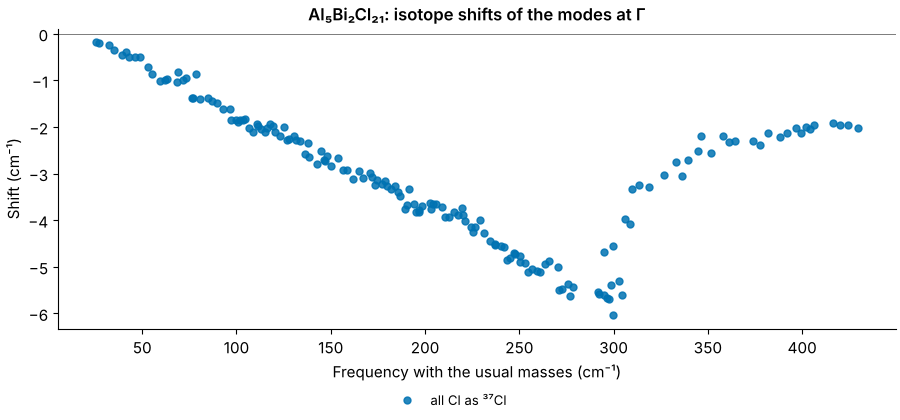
How far each real mode at Γ of ordering F1-28 (P1) moves when all atoms of one element are given another isotope's mass.
